# Inelastic neutron scattering: Er3Bi8Sb, polymorph F2

Er3Bi8Sb is treated as an alloy, with no charges.

The phonons here are calculated in the learned interatomic potential that was used for the structure search.

A neutron that creates a phonon loses that phonon's energy, so the scattering at each momentum transfer Q maps the spectrum. For one mode of angular frequency ω and eigenvector e, the strength is |Σ b·exp(−Q·U·Q/2)·(Q·e)/√m|²·(n + 1)·ħ/(2ω). Σ runs over the primitive cell's N atoms, b is the natural element's coherent scattering length in pymatgen's table, U the atom's mean square displacement, m its mass and n the mode's occupation. The dynamical matrix is taken at Q with the atoms' positions in its phases, so e already holds the phase factor through which the atoms interfere. S(Q, E) is the sum of the strengths in an energy bin, averaged over the directions of Q, and divided by N and by the bin's width. Modes under 0.1 THz are left out.

Polymorph F2 is an ensemble of orderings. This covers ordering F2-20 (Cm, 24 atoms) and ordering F2-1 (Cm, 24 atoms), which stand for 65% and 33% of its weight at 300 K, each for itself and for any uncalculated orderings that are assigned to it.

## Ordering F2-20

The phonons are the learned potential's, from a supercell of 1248 atoms. In each of 40 shells of Q, 0.25 1/Å thick, 100 vectors were drawn at random. The table gives S(Q, E) in thousandths of fm² per meV and atom, averaged over ranges of Q in 1/Å. Empty rows are skipped. Below the optical modes the scattering comes from few of the vectors, and is the least sure. Warming fills the low modes, but its thermal factor also weakens every one-phonon line, so the warm spectrum can lie under the cold one at high energies.

| Energy (meV) | 20 K, Q 0 to 2 | 20 K, Q 2 to 4 | 20 K, Q 4 to 6 | 20 K, Q 6 to 8 | 20 K, Q 8 to 10 | 300 K, Q 2 to 10 |
| --- | --- | --- | --- | --- | --- | --- |
| 0.0 to 0.5 | 0.0 | 0.0 | 4.2 | 0.0 | 2.1 | 14.0 |
| 0.5 to 0.9 | 0.4 | 4.0 | 40.4 | 90.5 | 119.6 | 387.1 |
| 0.9 to 1.4 | 1.7 | 31.5 | 30.8 | 75.8 | 116.3 | 378.1 |
| 1.4 to 1.8 | 1.7 | 28.0 | 76.9 | 172.5 | 261.9 | 678.8 |
| 1.8 to 2.3 | 1.8 | 42.1 | 124.7 | 208.3 | 241.3 | 721.4 |
| 2.3 to 2.8 | 3.4 | 69.8 | 196.7 | 331.6 | 453.0 | 1047.9 |
| 2.8 to 3.2 | 4.5 | 82.9 | 225.2 | 453.3 | 648.1 | 1235.9 |
| 3.2 to 3.7 | 4.6 | 87.3 | 224.3 | 427.8 | 671.0 | 1161.4 |
| 3.7 to 4.2 | 8.3 | 122.9 | 309.3 | 584.6 | 927.3 | 1456.6 |
| 4.2 to 4.6 | 10.5 | 138.4 | 384.0 | 696.9 | 1088.6 | 1612.7 |
| 4.6 to 5.1 | 10.4 | 123.8 | 325.5 | 622.4 | 982.1 | 1340.9 |
| 5.1 to 5.5 | 11.0 | 105.5 | 283.5 | 552.3 | 875.2 | 1110.8 |
| 5.5 to 6.0 | 10.7 | 102.2 | 274.4 | 515.8 | 805.7 | 990.0 |
| 6.0 to 6.5 | 8.3 | 78.8 | 209.6 | 417.8 | 628.3 | 743.2 |
| 6.5 to 6.9 | 7.7 | 73.3 | 197.2 | 354.9 | 584.0 | 658.9 |
| 6.9 to 7.4 | 7.4 | 69.9 | 185.5 | 357.5 | 553.0 | 618.5 |
| 7.4 to 7.8 | 7.7 | 60.5 | 159.2 | 314.8 | 473.0 | 512.8 |
| 7.8 to 8.3 | 7.3 | 57.1 | 159.9 | 292.4 | 464.2 | 477.6 |
| 8.3 to 8.8 | 9.3 | 68.3 | 174.7 | 339.4 | 500.4 | 510.6 |
| 8.8 to 9.2 | 9.9 | 65.6 | 175.3 | 335.0 | 532.2 | 490.8 |
| 9.2 to 9.7 | 10.7 | 67.0 | 173.2 | 343.0 | 533.1 | 467.8 |
| 9.7 to 10.1 | 10.4 | 61.7 | 166.5 | 298.4 | 503.9 | 417.1 |
| 10.1 to 10.6 | 11.3 | 66.6 | 175.2 | 309.4 | 512.5 | 408.2 |
| 10.6 to 11.1 | 12.9 | 70.8 | 180.1 | 327.3 | 511.8 | 400.2 |
| 11.1 to 11.5 | 8.9 | 47.3 | 123.0 | 239.2 | 364.1 | 289.7 |
| 11.5 to 12.0 | 7.1 | 38.9 | 106.4 | 182.7 | 310.0 | 243.9 |
| 12.0 to 12.5 | 6.3 | 34.0 | 90.1 | 155.8 | 249.6 | 197.7 |
| 12.5 to 12.9 | 4.7 | 26.4 | 66.4 | 129.0 | 198.8 | 152.5 |
| 12.9 to 13.4 | 5.9 | 30.5 | 81.6 | 144.7 | 236.3 | 172.8 |
| 13.4 to 13.8 | 6.2 | 32.4 | 85.7 | 160.0 | 236.3 | 183.0 |
| 13.8 to 14.3 | 5.3 | 26.7 | 72.3 | 128.5 | 211.4 | 153.1 |
| 14.3 to 14.8 | 3.4 | 17.7 | 47.8 | 85.2 | 137.5 | 99.0 |
| 14.8 to 15.2 | 5.2 | 25.2 | 65.1 | 131.6 | 176.8 | 134.2 |
| 15.2 to 15.7 | 2.6 | 13.9 | 35.4 | 63.5 | 97.6 | 72.3 |
| 15.7 to 16.1 | 2.9 | 14.6 | 36.2 | 73.1 | 110.3 | 77.8 |
| 16.1 to 16.6 | 1.9 | 9.5 | 25.6 | 44.0 | 73.2 | 49.2 |
| 16.6 to 17.1 | 1.5 | 8.8 | 21.0 | 41.2 | 56.6 | 41.0 |
| 17.1 to 17.5 | 3.0 | 14.6 | 38.8 | 70.2 | 106.4 | 74.4 |
| 17.5 to 18.0 | 1.6 | 7.1 | 20.0 | 36.2 | 60.5 | 38.6 |

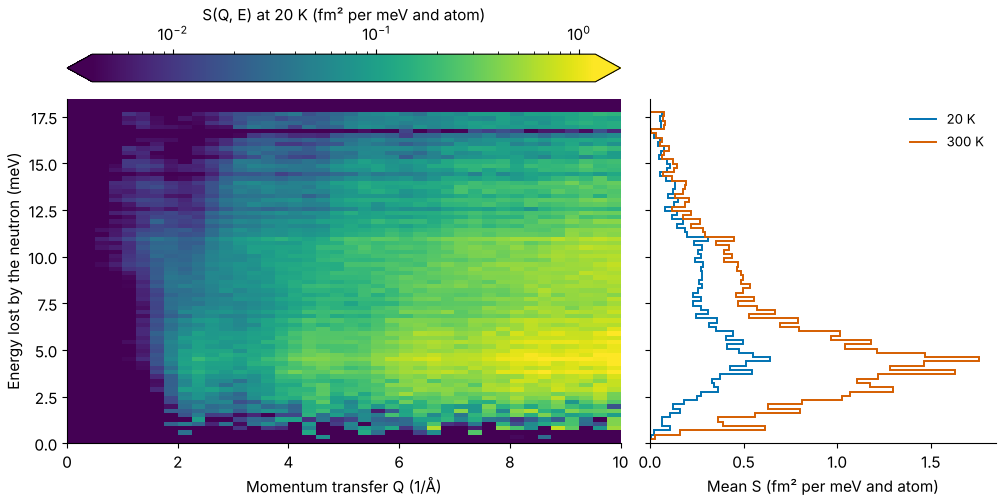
The coherent one-phonon scattering by a powder of ordering F2-20 at 20 K (left, on a logarithmic scale), and its mean over Q from 2 to 10 1/Å at two temperatures (right). The speckle comes from sampling 100 vectors in each shell of Q.

These are the peaks of the mean spectrum at 20 K. A peak is a bin, 0.23 meV wide, that stands over three combined standard errors above the dip between it and any higher one. The search starts after the first bin that lies wholly above 0.1 THz, and at most the ten highest are listed.

| Energy (meV) | THz | S (fm² per meV and atom) | Standard error of S over ten batches of directions |
| --- | --- | --- | --- |
| 3.8 | 0.92 | 0.5436 | ±0.0116 |
| 4.5 | 1.09 | 0.6431 | ±0.0090 |
| 5.4 | 1.31 | 0.4954 | ±0.0112 |
| 5.9 | 1.42 | 0.4424 | ±0.0064 |
| 6.6 | 1.59 | 0.3594 | ±0.0072 |
| 7.0 | 1.70 | 0.3101 | ±0.0073 |
| 7.7 | 1.87 | 0.2746 | ±0.0069 |
| 9.6 | 2.31 | 0.2846 | ±0.0047 |
| 10.5 | 2.54 | 0.2773 | ±0.0061 |
| 11.0 | 2.65 | 0.3086 | ±0.0062 |

## Ordering F2-1

The phonons are the learned potential's, from a supercell of 1248 atoms. In each of 40 shells of Q, 0.25 1/Å thick, 100 vectors were drawn at random. The table gives S(Q, E) in thousandths of fm² per meV and atom, averaged over ranges of Q in 1/Å. Empty rows are skipped. Below the optical modes the scattering comes from few of the vectors, and is the least sure. Warming fills the low modes, but its thermal factor also weakens every one-phonon line, so the warm spectrum can lie under the cold one at high energies.

| Energy (meV) | 20 K, Q 0 to 2 | 20 K, Q 2 to 4 | 20 K, Q 4 to 6 | 20 K, Q 6 to 8 | 20 K, Q 8 to 10 | 300 K, Q 2 to 10 |
| --- | --- | --- | --- | --- | --- | --- |
| 0.0 to 0.5 | 0.0 | 0.0 | 5.3 | 5.3 | 0.8 | 22.3 |
| 0.5 to 0.9 | 0.4 | 8.6 | 40.5 | 149.2 | 113.8 | 496.4 |
| 0.9 to 1.4 | 1.7 | 26.1 | 35.5 | 78.5 | 148.1 | 399.1 |
| 1.4 to 1.9 | 1.8 | 31.6 | 84.8 | 180.4 | 253.9 | 704.5 |
| 1.9 to 2.3 | 1.7 | 45.2 | 119.9 | 225.0 | 304.6 | 771.3 |
| 2.3 to 2.8 | 3.9 | 75.7 | 214.8 | 369.1 | 512.7 | 1135.9 |
| 2.8 to 3.3 | 4.9 | 89.4 | 237.5 | 471.9 | 692.3 | 1276.7 |
| 3.3 to 3.7 | 6.3 | 101.6 | 274.9 | 503.1 | 807.7 | 1335.9 |
| 3.7 to 4.2 | 7.7 | 117.7 | 294.5 | 577.1 | 862.9 | 1365.4 |
| 4.2 to 4.7 | 10.8 | 137.4 | 380.7 | 677.1 | 1103.7 | 1570.5 |
| 4.7 to 5.2 | 10.5 | 127.2 | 333.2 | 643.8 | 997.6 | 1340.5 |
| 5.2 to 5.6 | 11.2 | 106.9 | 286.6 | 564.7 | 886.3 | 1113.3 |
| 5.6 to 6.1 | 10.1 | 95.3 | 251.7 | 483.5 | 696.4 | 888.9 |
| 6.1 to 6.6 | 8.7 | 82.5 | 236.7 | 429.6 | 703.9 | 798.9 |
| 6.6 to 7.0 | 7.4 | 71.6 | 176.5 | 334.2 | 523.4 | 594.1 |
| 7.0 to 7.5 | 7.2 | 59.6 | 168.6 | 313.5 | 506.9 | 541.2 |
| 7.5 to 8.0 | 6.7 | 56.9 | 150.8 | 291.9 | 436.2 | 470.6 |
| 8.0 to 8.4 | 8.4 | 60.2 | 159.6 | 313.2 | 471.0 | 479.0 |
| 8.4 to 8.9 | 8.9 | 63.8 | 169.0 | 308.8 | 478.6 | 468.4 |
| 8.9 to 9.4 | 9.6 | 65.8 | 164.8 | 332.1 | 532.7 | 476.8 |
| 9.4 to 9.8 | 10.1 | 61.1 | 166.1 | 302.5 | 473.9 | 414.7 |
| 9.8 to 10.3 | 10.7 | 64.4 | 169.6 | 311.2 | 520.4 | 419.0 |
| 10.3 to 10.8 | 10.4 | 58.6 | 153.4 | 290.9 | 444.6 | 359.7 |
| 10.8 to 11.2 | 12.3 | 67.9 | 179.3 | 320.0 | 503.0 | 391.4 |
| 11.2 to 11.7 | 10.4 | 55.3 | 138.8 | 261.7 | 431.3 | 325.0 |
| 11.7 to 12.2 | 6.8 | 35.1 | 93.5 | 162.2 | 278.8 | 212.8 |
| 12.2 to 12.6 | 5.8 | 31.3 | 86.1 | 158.2 | 236.8 | 185.8 |
| 12.6 to 13.1 | 5.5 | 30.1 | 78.7 | 146.1 | 222.9 | 171.7 |
| 13.1 to 13.6 | 6.5 | 36.2 | 94.3 | 172.7 | 269.0 | 201.2 |
| 13.6 to 14.0 | 6.3 | 30.2 | 82.5 | 147.4 | 233.4 | 173.1 |
| 14.0 to 14.5 | 4.0 | 21.4 | 55.6 | 100.8 | 163.9 | 113.9 |
| 14.5 to 15.0 | 2.5 | 12.4 | 32.0 | 60.3 | 95.3 | 65.3 |
| 15.0 to 15.5 | 4.4 | 22.8 | 61.6 | 116.6 | 170.5 | 127.9 |
| 15.5 to 15.9 | 2.9 | 14.5 | 37.6 | 67.2 | 113.9 | 78.0 |
| 15.9 to 16.4 | 1.7 | 9.1 | 21.6 | 45.9 | 56.9 | 45.3 |
| 16.4 to 16.9 | 2.5 | 12.1 | 31.3 | 57.8 | 88.3 | 61.8 |
| 16.9 to 17.3 | 1.0 | 6.5 | 17.0 | 30.8 | 46.0 | 33.2 |
| 17.3 to 17.8 | 2.7 | 12.7 | 32.8 | 62.3 | 89.5 | 64.6 |
| 17.8 to 18.3 | 0.9 | 4.0 | 10.7 | 19.0 | 32.3 | 21.2 |

These are the peaks of the mean spectrum at 20 K. A peak is a bin, 0.23 meV wide, that stands over three combined standard errors above the dip between it and any higher one. The search starts after the first bin that lies wholly above 0.1 THz, and at most the ten highest are listed.

| Energy (meV) | THz | S (fm² per meV and atom) | Standard error of S over ten batches of directions |
| --- | --- | --- | --- |
| 2.9 | 0.71 | 0.4236 | ±0.0154 |
| 3.6 | 0.88 | 0.5006 | ±0.0096 |
| 4.3 | 1.05 | 0.6008 | ±0.0101 |
| 6.0 | 1.44 | 0.4134 | ±0.0072 |
| 9.2 | 2.24 | 0.2821 | ±0.0072 |
| 10.2 | 2.46 | 0.2975 | ±0.0033 |
| 11.1 | 2.69 | 0.3081 | ±0.0058 |
| 13.5 | 3.25 | 0.1463 | ±0.0053 |
| 13.9 | 3.37 | 0.1648 | ±0.0045 |
| 14.4 | 3.48 | 0.1178 | ±0.0025 |

## Limits

The bars cover the sampling alone. Incoherent scattering, absorption, scattering by several phonons and the modes' widths are left out, as is which Q and E an instrument can reach.
